# Compression and biaxial strain: CaNi5Sn3, polymorph S1

CaNi5Sn3 is treated as an alloy, with no charges.

## Compression and biaxial strain of CaNi5Sn3, polymorph S1

The elastic constants hold for small strains. These calculations go further, to see how the crystal stiffens under pressure, which of its bonds give way, and what it would cost to hold it to a substrate.

### The set-up

The settings and the unstrained structure are those of the elastic constants: VASP with plane waves up to 600 eV and r²SCAN+rVV10, in a cell of 18 atoms with a 10×6×6 k-mesh. In this calculation the cell at rest has no gap, so every cell's levels are filled by linear tetrahedra, whether or not its distortion opens one. There is no spin polarisation or spin–orbit coupling. Normal stresses first have the finite basis's offset taken off, which the strained cells put at 1.875 GPa, with tension positive, times the unstrained volume over the cell's own. The unstrained cell keeps a stress of 0.017 0.017 -0.045 0.000 0.000 0.000 GPa, with tension positive and in the order xx, yy, zz, yz, xz, xy. All pressures, stresses and energies here are counted from the unstrained cell's. A relaxation starts from a guess in the open learned potential PET-OMat, as far as that stays near the start, and DFT takes it to forces under 10 meV/Å, or 20 after eight points. One that doesn't get there may end by repeating its best geometry. For each point the listings have VASP's last cycle, its energy in eV and its stress, and then the largest force. The stress is in kbar, in the order xx, yy, zz, xy, yz, zx, and is positive in compression, so a tenth of the mean of the first three is a pressure in GPa. The unstrained cell's last point was:

```
DAV:   9    -0.298218218185E+03    0.59739E-06   -0.13128E-07  7728   0.822E-03
   1 F= -.29821822E+03 E0= -.29821822E+03  d E =0.000000E+00
  in kB     -18.92243   -18.92243   -18.29423     0.00000    -0.00000     0.00000
```

### Under pressure

At each pressure the cell and the atoms relax to the least enthalpy, E + PV. The cell keeps its atoms and whatever symmetry it has, so a transition that needs a larger or less symmetric one would not show. Space groups are those found within 0.01 Å.

At a target of -1.00 GPa the points were:

```
point 1
DAV:  34    -0.298210371275E+03    0.33382E-07   -0.20426E-06 10648   0.217E-02
   1 F= -.29821037E+03 E0= -.29821037E+03  d E =0.000000E+00
  in kB     -28.22495   -28.22495   -27.40829    -0.00000    -0.00000     0.00000
  largest force 5.3 meV/Å
point 2
DAV:  15    -0.298209309043E+03    0.18943E-06   -0.57748E-07  7968   0.203E-02
   1 F= -.29820931E+03 E0= -.29820931E+03  d E =0.000000E+00
  in kB     -28.87890   -28.87890   -28.28254    -0.00000    -0.00000    -0.00000
  largest force 4.1 meV/Å
```

The last point's cell, positions and forces are:

```
  volume of cell :      294.91
      direct lattice vectors                 reciprocal lattice vectors
     0.000000000  0.000000000  4.203646650     0.000000000 -0.000000000  0.237888691
     9.000505449  0.000000000  0.000000000     0.111104871  0.064146427 -0.000000000
    -4.500252724  7.794666366  0.000000000    -0.000000000  0.128292855  0.000000000

 POSITION                                       TOTAL-FORCE (eV/Angst)
 -----------------------------------------------------------------------------------
      4.50025      2.59822      0.00000         0.000000      0.000000      0.000000
      0.00000      5.19644      0.00000         0.000000      0.000000      0.000000
      0.02905      2.62305      2.10182         0.003160      0.002620     -0.000000
      2.21410      6.50829      2.10182        -0.003849      0.001427     -0.000000
     -2.24314      6.45798      2.10182         0.000689     -0.004047     -0.000000
      4.52930      5.17161      2.10182         0.003160     -0.002620      0.000000
      2.25711      1.33668      2.10182         0.000689      0.004047      0.000000
      6.71435      1.28637      2.10182        -0.003849     -0.001427     -0.000000
      6.06108      0.00000      0.00000        -0.002629     -0.000000     -0.000000
      1.46971      2.54562      0.00000         0.001314      0.002276     -0.000000
     -3.03054      5.24905      0.00000         0.001314     -0.002276      0.000000
      0.00000      0.00000      2.10182         0.000000      0.000000     -0.000000
      3.56690      6.17806      0.00000        -0.001556     -0.002695      0.000000
      1.86670      0.00000      0.00000         0.003112      0.000000     -0.000000
     -0.93335      1.61661      0.00000        -0.001556      0.002695     -0.000000
      4.50780      0.00000      2.10182         0.000724      0.000000      0.000000
     -2.25390      3.90387      2.10182        -0.000362      0.000627      0.000000
      2.24635      3.89080      2.10182        -0.000362     -0.000627      0.000000
 -----------------------------------------------------------------------------------
    total drift:                               -0.000000     -0.000000      0.000000
```

At a target of 1.00 GPa the points were:

```
point 1
DAV:  40    -0.298210590628E+03    0.46207E-06   -0.38158E-07  8224   0.190E-02
   1 F= -.29821059E+03 E0= -.29821059E+03  d E =0.000000E+00
  in kB      -9.44404    -9.44404    -9.07515    -0.00000    -0.00000     0.00000
  largest force 4.5 meV/Å
point 2
DAV:  11    -0.298210178353E+03   -0.27686E-06   -0.18740E-06 10160   0.250E-02
   1 F= -.29821018E+03 E0= -.29821018E+03  d E =0.000000E+00
  in kB      -8.74734    -8.74734    -8.01098     0.00000    -0.00000     0.00000
  largest force 4.9 meV/Å
```

The last point's cell, positions and forces are:

```
  volume of cell :      289.82
      direct lattice vectors                 reciprocal lattice vectors
     0.000000000  0.000000000  4.179454445     0.000000000 -0.000000000  0.239265678
     8.948283485  0.000000000  0.000000000     0.111753277  0.064520784 -0.000000000
    -4.474141742  7.749440818  0.000000000    -0.000000000  0.129041569  0.000000000

 POSITION                                       TOTAL-FORCE (eV/Angst)
 -----------------------------------------------------------------------------------
      4.47414      2.58315      0.00000        -0.000000     -0.000000      0.000000
      0.00000      5.16629      0.00000        -0.000000     -0.000000      0.000000
      0.03428      2.61393      2.08973        -0.000649      0.001258     -0.000000
      2.19327      6.47216      2.08973        -0.000765     -0.001191     -0.000000
     -2.22755      6.41279      2.08973         0.001414     -0.000067     -0.000000
      4.50842      5.13551      2.08973        -0.000649     -0.001258      0.000000
      2.24659      1.33665      2.08973         0.001414      0.000067      0.000000
      6.66741      1.27728      2.08973        -0.000765      0.001191      0.000000
      6.01574      0.00000      0.00000        -0.002731     -0.000000     -0.000000
      1.46627      2.53966      0.00000         0.001365      0.002365      0.000000
     -3.00787      5.20978      0.00000         0.001365     -0.002365      0.000000
      0.00000      0.00000      2.08973        -0.000000     -0.000000     -0.000000
      3.54549      6.14096      0.00000        -0.002431     -0.004211     -0.000000
      1.85731      0.00000      0.00000         0.004862      0.000000      0.000000
     -0.92865      1.60848      0.00000        -0.002431      0.004211      0.000000
      4.47040      0.00000      2.08973        -0.001636     -0.000000     -0.000000
     -2.23520      3.87148      2.08973         0.000818     -0.001417     -0.000000
      2.23894      3.87796      2.08973         0.000818      0.001417      0.000000
 -----------------------------------------------------------------------------------
    total drift:                                0.000000      0.000001      0.000000
```

At a target of 3.00 GPa the points were:

```
point 1
DAV:  35    -0.298157317599E+03   -0.46966E-07   -0.11385E-06  9688   0.237E-02
   1 F= -.29815732E+03 E0= -.29815732E+03  d E =0.000000E+00
  in kB      10.08673    10.08673    10.06321     0.00000     0.00000    -0.00000
  largest force 6.0 meV/Å
point 2
DAV:  11    -0.298153916310E+03    0.93336E-07   -0.34264E-06 12240   0.440E-02
   1 F= -.29815392E+03 E0= -.29815392E+03  d E =0.000000E+00
  in kB      10.60496    10.60496    11.29342     0.00000     0.00000     0.00000
  largest force 2.5 meV/Å
```

The last point's cell, positions and forces are:

```
  volume of cell :      285.36
      direct lattice vectors                 reciprocal lattice vectors
     0.000000000  0.000000000  4.158045205     0.000000000 -0.000000000  0.240497626
     8.902006031  0.000000000  0.000000000     0.112334231  0.064856198 -0.000000000
    -4.451003016  7.709363368  0.000000000     0.000000000  0.129712397  0.000000000

 POSITION                                       TOTAL-FORCE (eV/Angst)
 -----------------------------------------------------------------------------------
      4.45100      2.56979      0.00000        -0.000000     -0.000000      0.000000
      0.00000      5.13958      0.00000        -0.000000     -0.000000      0.000000
      0.03822      2.60607      2.07902        -0.001209     -0.001066     -0.000000
      2.17498      6.43943      2.07902         0.001527     -0.000514     -0.000000
     -2.21319      6.37323      2.07902        -0.000318      0.001580     -0.000000
      4.48922      5.10330      2.07902        -0.001209      0.001066     -0.000000
      2.23781      1.33613      2.07902        -0.000318     -0.001580     -0.000000
      6.62598      1.26994      2.07902         0.001527      0.000514      0.000000
      5.97708      0.00000      0.00000         0.002499     -0.000000      0.000000
      1.46246      2.53306      0.00000        -0.001249     -0.002164     -0.000000
     -2.98854      5.17631      0.00000        -0.001249      0.002164     -0.000000
      0.00000      0.00000      2.07902        -0.000000     -0.000000      0.000000
      3.52615      6.10747      0.00000        -0.000858     -0.001485     -0.000000
      1.84971      0.00000      0.00000         0.001715     -0.000000      0.000000
     -0.92485      1.60190      0.00000        -0.000858      0.001485      0.000000
      4.43845      0.00000      2.07902        -0.001634     -0.000000      0.000000
     -2.21922      3.84381      2.07902         0.000817     -0.001415      0.000000
      2.23178      3.86556      2.07902         0.000817      0.001415     -0.000000
 -----------------------------------------------------------------------------------
    total drift:                               -0.000001     -0.000001      0.000000
```

At a target of 5.00 GPa the points were:

```
point 1
DAV:  34    -0.298057747734E+03   -0.53156E-06   -0.60272E-07  8704   0.122E-02
   1 F= -.29805775E+03 E0= -.29805775E+03  d E =0.000000E+00
  in kB      29.77060    29.77060    29.83525     0.00000     0.00000     0.00000
  largest force 5.2 meV/Å
point 2
DAV:  11    -0.298053284263E+03    0.24428E-06   -0.86468E-07  8888   0.282E-02
   1 F= -.29805328E+03 E0= -.29805328E+03  d E =0.000000E+00
  in kB      30.21619    30.21619    30.97728     0.00000     0.00000     0.00000
  largest force 1.3 meV/Å
```

The last point's cell, positions and forces are:

```
  volume of cell :      281.32
      direct lattice vectors                 reciprocal lattice vectors
     0.000000000  0.000000000  4.138085995     0.000000000 -0.000000000  0.241657617
     8.860005031  0.000000000  0.000000000     0.112866753  0.065163650 -0.000000000
    -4.430002515  7.672989434  0.000000000     0.000000000  0.130327301  0.000000000

 POSITION                                       TOTAL-FORCE (eV/Angst)
 -----------------------------------------------------------------------------------
      4.43000      2.55766      0.00000         0.000000      0.000000      0.000000
      0.00000      5.11533      0.00000         0.000000      0.000000     -0.000000
      0.04144      2.59846      2.06904         0.000085      0.001253      0.000000
      2.15895      6.40965      2.06904        -0.001128     -0.000553     -0.000000
     -2.20039      6.33787      2.06904         0.001043     -0.000700      0.000000
      4.47144      5.07453      2.06904         0.000085     -0.001253     -0.000000
      2.22961      1.33512      2.06904         0.001043      0.000700      0.000000
      6.58896      1.26334      2.06904        -0.001128      0.000553      0.000000
      5.94316      0.00000      0.00000        -0.000729      0.000000      0.000000
      1.45842      2.52606      0.00000         0.000365      0.000631     -0.000000
     -2.97158      5.14693      0.00000         0.000365     -0.000631     -0.000000
      0.00000      0.00000      2.06904         0.000000      0.000000     -0.000000
      3.50858      6.07704      0.00000        -0.000188     -0.000326     -0.000000
      1.84284      0.00000      0.00000         0.000376      0.000000     -0.000000
     -0.92142      1.59595      0.00000        -0.000188      0.000326      0.000000
      4.41027      0.00000      2.06904        -0.000373      0.000000     -0.000000
     -2.20513      3.81940      2.06904         0.000186     -0.000323     -0.000000
      2.22487      3.85358      2.06904         0.000186      0.000323     -0.000000
 -----------------------------------------------------------------------------------
    total drift:                               -0.000002     -0.000002      0.000000
```

At a target of 7.00 GPa the points were:

```
point 1
DAV:  34    -0.297920793736E+03    0.99317E-08   -0.76368E-07  8632   0.192E-02
   1 F= -.29792079E+03 E0= -.29792079E+03  d E =0.000000E+00
  in kB      49.77803    49.77803    49.48569     0.00000    -0.00000     0.00000
  largest force 9.8 meV/Å
point 2
DAV:  14    -0.297917062925E+03   -0.52169E-08   -0.71027E-07  8152   0.161E-02
   1 F= -.29791706E+03 E0= -.29791706E+03  d E =0.000000E+00
  in kB      49.36932    49.36932    50.08571     0.00000    -0.00000     0.00000
  largest force 5.7 meV/Å
point 3
DAV:  13    -0.297910690565E+03   -0.79337E-07   -0.40084E-07  7776   0.167E-02
   1 F= -.29791069E+03 E0= -.29791069E+03  d E =0.000000E+00
  in kB      49.96321    49.96321    50.93038     0.00000    -0.00000    -0.00000
  largest force 5.4 meV/Å
```

The last point's cell, positions and forces are:

```
  volume of cell :      277.51
      direct lattice vectors                 reciprocal lattice vectors
     0.000000000  0.000000000  4.118720501     0.000000000 -0.000000000  0.242793848
     8.820476383  0.000000029  0.000000000     0.113372561  0.065455679 -0.000000000
    -4.410238216  7.638756607  0.000000000    -0.000000000  0.130911358  0.000000000

 POSITION                                       TOTAL-FORCE (eV/Angst)
 -----------------------------------------------------------------------------------
      4.41024      2.54625      0.00000        -0.000000      0.000000      0.000000
     -0.00000      5.09250      0.00000        -0.000000      0.000000     -0.000000
      0.04445      2.59090      2.05936        -0.001510      0.004466     -0.000000
      2.14423      6.38180      2.05936        -0.003113     -0.003541     -0.000000
     -2.18867      6.30481      2.05936         0.004623     -0.000926      0.000000
      4.45468      5.04786      2.05936        -0.001510     -0.004466     -0.000000
      2.22156      1.33394      2.05936         0.004623      0.000926     -0.000000
      6.55447      1.25696      2.05936        -0.003113      0.003541      0.000000
      5.91043      0.00000      0.00000         0.005401      0.000000     -0.000000
      1.45502      2.52018      0.00000        -0.002701     -0.004677      0.000000
     -2.95521      5.11858      0.00000        -0.002701      0.004677      0.000000
      0.00000      0.00000      2.05936        -0.000000      0.000000     -0.000000
      3.49231      6.04887      0.00000        -0.000743     -0.001287      0.000000
      1.83585      0.00000      0.00000         0.001486      0.000000     -0.000000
     -0.91792      1.58989      0.00000        -0.000743      0.001287     -0.000000
      4.38396      0.00000      2.05936        -0.004042     -0.000000     -0.000000
     -2.19198      3.79662      2.05936         0.002021     -0.003501     -0.000000
      2.21826      3.84214      2.05936         0.002021      0.003501     -0.000000
 -----------------------------------------------------------------------------------
    total drift:                               -0.000003     -0.000003      0.000000
```

Together, the points are:

| pressure (GPa) | volume (Å³/atom) | energy (meV/atom) | a, b, c (Å) | space group | Ca–Ni (Å) | Ca–Sn (Å) | Ni–Ni (Å) | Ni–Sn (Å) |
| --- | --- | --- | --- | --- | --- | --- | --- | --- |
| -1.013 | 16.384 | 0.49 | 9.0005, 9.0005, 4.2036 | P-62m | 3.2255 | 3.3419 | 2.5862 | 2.6022 |
| 0.000 | 16.238 | 0.00 | 8.9734, 8.9734, 4.1914 | P-62m | 3.2135 | 3.3320 | 2.5799 | 2.5955 |
| 1.037 | 16.101 | 0.45 | 8.9483, 8.9483, 4.1795 | P-62m | 3.2020 | 3.3226 | 2.5742 | 2.5889 |
| 3.000 | 15.853 | 3.57 | 8.9020, 8.9020, 4.1580 | P-62m | 3.1813 | 3.3055 | 2.5637 | 2.5770 |
| 4.991 | 15.629 | 9.16 | 8.8600, 8.8600, 4.1381 | P-62m | 3.1629 | 3.2898 | 2.5537 | 2.5659 |
| 7.000 | 15.417 | 17.08 | 8.8205, 8.8205, 4.1187 | P-62m | 3.1455 | 3.2749 | 2.5441 | 2.5554 |

By 7.00 GPa the crystal's lengths have changed by -1.71% on average, and its mean bond lengths by -2.12% for Ca–Ni, -1.71% for Ca–Sn, -1.39% for Ni–Ni and -1.54% for Ni–Sn. The columns of bonds follow the same pairs of atoms at every pressure, those that at rest are within 1.2 times an atom's nearest distance and under 1 Å longer than the sum of the covalent radii.

The Birch–Murnaghan equation of third order is P = (3K/2)(x⁷ − x⁵)[1 + (3/4)(K′ − 4)(x² − 1)], with x = (V₀/V)^(1/3). With V₀ held at 16.238 Å³/atom, a fit to 6 points gives K = 117.8 ± 0.8 GPa and K′ = 5.28 ± 0.32, where the error bars are the standard errors of the fit. It returns the pressures -1.031 0.000 1.017 3.006 4.981 7.005 GPa, and misses none by more than 0.020. The same equation fitted to the energies, with V₀ free, gives V₀ = 16.238 Å³/atom, K = 119.5 GPa and K′ = 4.70. A single crystal under pressure has the same stress everywhere, so K should equal Reuss's bound from the elastic tensor, which is 119.5 GPa.

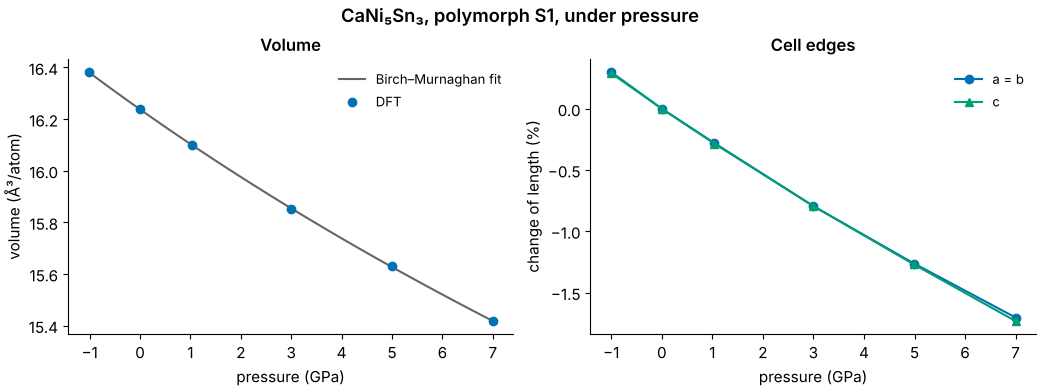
The volume of polymorph S1 against pressure (left), and the change in its cell's edges (right). That is the conventional P-62m cell of these runs, whose a, b and c at rest are 8.97, 8.97 and 4.19 Å. At 7.00 GPa the volume is 5.1% smaller than at rest.

### As a strained film

The (1 0 0) planes are the lattice's most widely spaced, with the normal (0.87, -0.50, 0.00), and are the one orientation tried for a film. That plane is stretched or squeezed equally in all directions, as a substrate would hold it, with a positive misfit for a stretch, while the atoms, the thickness and the tilt of the cell's third axis relax. The cell is bulk crystal, with no surface or interface.

At a misfit of -3.0% the points were:

```
point 1
DAV:  33    -0.297869256667E+03   -0.55174E-07   -0.37788E-06 23088   0.314E-02
   1 F= -.29786926E+03 E0= -.29786926E+03  d E =0.000000E+00
  in kB     -12.45701    19.50219    39.46539    27.67748     0.00000     0.00000
  largest force 45.8 meV/Å
point 2
DAV:  17    -0.297873623562E+03    0.67011E-06   -0.12468E-06 16832   0.378E-02
   1 F= -.29787362E+03 E0= -.29787362E+03  d E =0.000000E+00
  in kB      -2.80754    27.35947    46.28319    26.12540     0.00000     0.00000
  largest force 11.6 meV/Å
point 3
DAV:  13    -0.297873937688E+03   -0.61771E-06   -0.25361E-06 20344   0.462E-02
   1 F= -.29787394E+03 E0= -.29787394E+03  d E =0.000000E+00
  in kB      -4.81090    25.66379    44.81212    26.39186     0.00000     0.00000
  largest force 3.0 meV/Å
```

The last point's cell, positions and forces are:

```
  volume of cell :      283.51
      direct lattice vectors                 reciprocal lattice vectors
     0.000000000  0.000000000  4.065622600     0.000000000  0.000000000  0.245964788
     9.114295511 -0.236785755  0.000000000     0.111491916  0.068290719 -0.000000000
    -4.762210286  7.774818541 -0.000000000     0.003395539  0.130700191 -0.000000000

 POSITION                                       TOTAL-FORCE (eV/Angst)
 -----------------------------------------------------------------------------------
      4.46068      2.41364      0.00000         0.001039     -0.000029     -0.000000
     -0.14007      5.06988      0.00000        -0.000544      0.000885      0.000000
     -0.03854      2.65940      2.03281         0.000327     -0.000022     -0.000000
      2.03433      6.36263      2.03281         0.000921      0.001132      0.000000
     -2.42733      6.38700      2.03281        -0.000968     -0.000843     -0.000000
      4.49304      4.94310      2.03281         0.000520      0.001364     -0.000000
      2.32238      1.29632      2.03281        -0.000183      0.000272     -0.000000
      6.74497      1.09137      2.03281        -0.000246     -0.001260     -0.000000
      1.34842      7.58074      0.00000         0.000887     -0.001274      0.000000
      1.41829      2.45655      0.00000        -0.000967     -0.001675      0.000000
      5.89090      4.95813      0.00000        -0.001546      0.000131      0.000000
      0.01820      0.03153      2.03281         0.000666      0.001153     -0.000000
      3.44641      5.96936      0.00000         0.001487      0.002575     -0.000000
      1.86458     -0.04580      0.00000         0.000221     -0.002545      0.000000
     -0.97195      1.59187      0.00000        -0.002315     -0.001081      0.000000
     -0.22282      7.64248      2.03281         0.001905     -0.000195      0.000000
      6.73000      3.62827      2.03281        -0.001122      0.001552      0.000000
      2.19730      3.80583      2.03281        -0.000082     -0.000142      0.000000
 -----------------------------------------------------------------------------------
    total drift:                               -0.003180     -0.005507      0.000000
```

At a misfit of -1.5% the points were:

```
point 1
DAV:  29    -0.298131291010E+03    0.62148E-06   -0.57300E-07 16248   0.207E-02
   1 F= -.29813129E+03 E0= -.29813129E+03  d E =0.000000E+00
  in kB     -14.70936     1.27779    11.49436    13.84528     0.00000     0.00000
  largest force 17.2 meV/Å
point 2
DAV:  29    -0.298131291011E+03    0.62079E-06   -0.57087E-07 16224   0.207E-02
   1 F= -.29813129E+03 E0= -.29813129E+03  d E =0.000000E+00
  in kB     -14.70944     1.27770    11.49414    13.84527     0.00000     0.00000
  largest force 17.2 meV/Å
point 3
DAV:  17    -0.298131731744E+03   -0.52161E-07   -0.85670E-07 15472   0.233E-02
   1 F= -.29813173E+03 E0= -.29813173E+03  d E =0.000000E+00
  in kB     -11.58856     3.45472    13.13766    13.02787     0.00000     0.00000
  largest force 12.0 meV/Å
point 4
DAV:  11    -0.298131677305E+03   -0.53062E-06   -0.68204E-06 29536   0.762E-02
   1 F= -.29813168E+03 E0= -.29813168E+03  d E =0.000000E+00
  in kB     -11.57665     3.41669    13.10571    12.98461     0.00000     0.00000
  largest force 9.8 meV/Å
```

The last point's cell, positions and forces are:

```
  volume of cell :      287.55
      direct lattice vectors                 reciprocal lattice vectors
    -0.000000000  0.000000000  4.128493000     0.000000000  0.000000000  0.242219134
     9.033927250 -0.112673436 -0.000000000     0.111520168  0.066254196  0.000000000
    -4.614541751  7.767273736  0.000000000     0.001617731  0.129706397  0.000000000

 POSITION                                       TOTAL-FORCE (eV/Angst)
 -----------------------------------------------------------------------------------
      4.47150      2.50155      0.00000         0.000504     -0.000571     -0.000000
     -0.06935      5.12321      0.00000        -0.000746      0.000151      0.000000
      0.00185      2.63666      2.06425         0.000960     -0.002191      0.000000
      2.12245      6.42396      2.06425        -0.000749     -0.000189     -0.000000
     -2.32552      6.40633      2.06425        -0.006078     -0.000835      0.000000
      4.50209      5.05008      2.06425         0.000210     -0.000743      0.000000
      2.28249      1.31993      2.06425        -0.002378     -0.000265     -0.000000
      6.71081      1.18921      2.06425         0.002316     -0.005681      0.000000
      1.45426      7.67133      0.00000        -0.001489      0.009721      0.000000
      1.44486      2.50257      0.00000         0.000871      0.001509      0.000000
      5.91643      5.09509      0.00000         0.009163      0.003571      0.000000
      0.00927      0.01606      2.06425        -0.002793     -0.004838     -0.000000
      3.50187      6.06541      0.00000        -0.000718     -0.001244     -0.000000
      1.86307     -0.02098      0.00000         0.002672      0.002095      0.000000
     -0.94970      1.60298      0.00000         0.000478      0.003362     -0.000000
     -0.10586      7.70187      2.06425        -0.002223     -0.000879      0.000000
      6.72294      3.75926      2.06425         0.000350     -0.002364     -0.000000
      2.22101      3.84690      2.06425        -0.000352     -0.000609     -0.000000
 -----------------------------------------------------------------------------------
    total drift:                                0.000285      0.000496      0.000000
```

At a misfit of +1.5% the points were:

```
point 1
DAV:  25    -0.298135652003E+03   -0.84855E-06   -0.11753E-06 18056   0.358E-02
   1 F= -.29813565E+03 E0= -.29813565E+03  d E =0.000000E+00
  in kB     -21.95313   -37.64431   -47.08922   -13.58896     0.00000     0.00000
  largest force 26.4 meV/Å
point 2
DAV:  17    -0.298136244585E+03   -0.99324E-07   -0.13080E-06 16632   0.267E-02
   1 F= -.29813624E+03 E0= -.29813624E+03  d E =0.000000E+00
  in kB     -26.15896   -40.34604   -49.55319   -12.28637     0.00000     0.00000
  largest force 12.2 meV/Å
point 3
DAV:  13    -0.298136187102E+03    0.49702E-06   -0.26474E-06 18008   0.573E-02
   1 F= -.29813619E+03 E0= -.29813619E+03  d E =0.000000E+00
  in kB     -26.43798   -40.66626   -49.82483   -12.32206     0.00000     0.00000
  largest force 14.1 meV/Å
point 4
DAV:  15    -0.298136230892E+03    0.88355E-06   -0.52604E-07 14408   0.206E-02
   1 F= -.29813623E+03 E0= -.29813623E+03  d E =0.000000E+00
  in kB     -25.55817   -40.04187   -49.34699   -12.54325     0.00000     0.00000
  largest force 6.6 meV/Å
```

The last point's cell, positions and forces are:

```
  volume of cell :      297.50
      direct lattice vectors                 reciprocal lattice vectors
     0.000000000  0.000000000  4.254234000     0.000000000 -0.000000000  0.235059943
     8.926173228  0.104961700  0.000000000     0.111294892  0.062522967 -0.000000000
    -4.372187143  7.782773608  0.000000000    -0.001500969  0.127645687  0.000000000

 POSITION                                       TOTAL-FORCE (eV/Angst)
 -----------------------------------------------------------------------------------
      4.50426      2.68029      0.00000        -0.000354      0.001647      0.000000
      0.06907      5.24095      0.00000         0.001604      0.000517      0.000000
      0.05400      2.60674      2.12712         0.000746     -0.006549     -0.000000
      2.27897      6.55616      2.12712        -0.003035      0.002274     -0.000000
     -2.14899      6.46725      2.12712        -0.001966      0.001248      0.000000
      4.53831      5.25173      2.12712         0.003487     -0.001491     -0.000000
      2.23051      1.35014      2.12712        -0.006045     -0.002628      0.000000
      6.67529      1.37254      2.12712         0.002064     -0.001079      0.000000
      6.01367      0.09106      0.00000         0.001681      0.001670      0.000000
      1.48700      2.57556      0.00000        -0.000080     -0.000138      0.000000
     -2.92798      5.25352      0.00000         0.000606      0.002291      0.000000
      4.54627      7.87436      2.12712        -0.000600     -0.001040     -0.000000
      3.60861      6.25029      0.00000         0.001098      0.001902      0.000000
     -2.50883      7.80037      0.00000        -0.001040      0.000316     -0.000000
      8.00974      1.72747      0.00000         0.000794     -0.000743      0.000000
      4.47613      0.06458      2.12712         0.001515      0.000449      0.000000
     -2.18214      3.90874      2.12712        -0.000368      0.001536     -0.000000
      2.26199      3.91788      2.12712        -0.000105     -0.000181      0.000000
 -----------------------------------------------------------------------------------
    total drift:                               -0.004472     -0.007748      0.000000
```

At a misfit of +3.0% the points were:

```
point 1
DAV:  38    -0.297892188926E+03   -0.37177E-06   -0.68307E-06 21784   0.245E-02
   1 F= -.29789219E+03 E0= -.29789219E+03  d E =0.000000E+00
  in kB     -26.02704   -56.10871   -74.85456   -26.05148     0.00000     0.00000
  largest force 48.5 meV/Å
point 2
DAV:  17    -0.297895838211E+03   -0.24537E-06   -0.25429E-06 19368   0.379E-02
   1 F= -.29789584E+03 E0= -.29789584E+03  d E =0.000000E+00
  in kB     -32.21647   -59.83153   -77.64375   -23.91534     0.00000     0.00000
  largest force 14.3 meV/Å
point 3
DAV:  14    -0.297895944448E+03   -0.48905E-06   -0.37511E-06 20480   0.429E-02
   1 F= -.29789594E+03 E0= -.29789594E+03  d E =0.000000E+00
  in kB     -32.45689   -59.96036   -77.87077   -23.81870     0.00000     0.00000
  largest force 8.3 meV/Å
```

The last point's cell, positions and forces are:

```
  volume of cell :      303.23
      direct lattice vectors                 reciprocal lattice vectors
     0.000000000  0.000000000  4.317104400    -0.000000000  0.000000000  0.231636742
     8.891957322  0.202427939  0.000000000     0.111076993  0.060802474 -0.000000000
    -4.270671008  7.801874853 -0.000000000    -0.002882011  0.126596735  0.000000000

 POSITION                                       TOTAL-FORCE (eV/Angst)
 -----------------------------------------------------------------------------------
      4.52558      2.77203      0.00000        -0.004064     -0.002607      0.000000
      0.13786      5.30528      0.00000        -0.000226     -0.004823      0.000000
      0.07025      2.59809      2.15855         0.000232     -0.002013     -0.000000
      2.35089      6.62608      2.15855        -0.004447      0.000195     -0.000000
     -2.07012      6.50544      2.15855         0.007911      0.002667      0.000000
      4.56291      5.34897      2.15855         0.002393     -0.003754     -0.000000
      2.21489      1.35988      2.15855        -0.001859     -0.000805     -0.000000
      6.66893      1.45994      2.15855        -0.001646      0.008185      0.000000
      5.99783      0.17445      0.00000         0.000014      0.000552     -0.000000
      1.50422      2.60539      0.00000        -0.000506     -0.000876      0.000000
     -2.84783      5.28150      0.00000         0.000471      0.000288     -0.000000
      4.60787      7.98106      2.15855        -0.002099     -0.003636      0.000000
      3.66026      6.33976      0.00000         0.000209      0.000361      0.000000
     -2.40719      7.83380      0.00000         0.001824      0.003784      0.000000
      7.98787      1.83221      0.00000         0.002365      0.003471      0.000000
      4.47165      0.12938      2.15855         0.000355     -0.001389     -0.000000
     -2.12378      3.93725      2.15855        -0.001381     -0.000387     -0.000000
      2.27950      3.94821      2.15855         0.000453      0.000785      0.000000
 -----------------------------------------------------------------------------------
    total drift:                               -0.010247     -0.017751      0.000000
```

The stress that the unstrained cell keeps does work on any strain, which would favour one sign. So the strain energy is the energy less V₀ σ₀:ε, where ε is the whole strain of the relaxed cell. Together, the points are:

| misfit (%) | energy (meV/atom) | strain energy (meV/atom) | from the elastic tensor (meV/atom) | mean tension in the plane (GPa) | strain along the normal (%) | space group |
| --- | --- | --- | --- | --- | --- | --- |
| -3.0 | 19.13 | 18.99 | 18.69 | -6.204 | 3.09 | Amm2 |
| -1.5 | 4.81 | 4.74 | 4.67 | -3.093 | 1.40 | Amm2 |
| 0.0 | 0.00 | 0.00 | 0.00 | 0.000 | 0.00 | P-62m |
| 1.5 | 4.55 | 4.62 | 4.67 | 3.004 | -1.20 | Amm2 |
| 3.0 | 17.90 | 18.03 | 18.69 | 5.786 | -2.21 | Amm2 |

The elastic tensor gives this plane a biaxial modulus M of 205.0 GPa, an energy of M e² per volume, and a strain along the normal of -0.86 e. The strain energies depart from that as the response stops being linear.

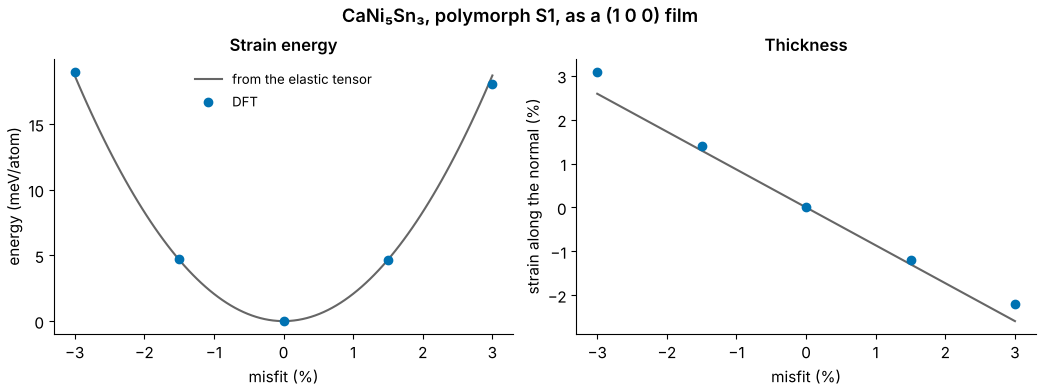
The strain energy of polymorph S1 when its (1 0 0) plane is stretched or squeezed equally in all directions (left), and its strain along the normal (right). The grey lines are what the elastic tensor predicts.

### How far to trust it

The error bars are those of the fits, and leave out the functional's error and the effect of temperature. These runs follow this polymorph alone, in its own cell and symmetry, so they would miss most transitions.
